# The electronic properties of each polymorph of PtPb3Cl10

The nominal charges in PtPb3Cl10 are Pt +4, Pb +2 and Cl -1. A search with a learned interatomic potential found its low states, of which a few were chosen to stand for the rest. The states were relaxed in DFT (VASP 6.6.1, r²SCAN+rVV10, PAW, a cutoff of 600 eV, no spin-orbit coupling and no U), keeping their symmetry. They were picked by the potential's energies, as the lowest states of the close polymorphs and of some unlike ones, so some low states are left out. The relaxations used a coarser k-mesh than the final energies and bands. Spins started parallel, so other magnetic orders weren't tried here. A structure is given by its space group, its conventional cell in Å and degrees, and one atom of each site, with its Wyckoff position and fractional coordinates. Wave vectors and meshes refer to the primitive cell that was calculated, which isn't always the one printed. An atom's neighbours are those within 1.2 times the distance of its nearest, with each distance scaled by the two atoms' covalent radii, and any within the sum of those radii.

The states, with their space group (at a looser tolerance than in the listed structures), their energy in meV per atom above the lowest in DFT and in the learned potential, their volume in Å³/atom, and their r²SCAN+rVV10 gap in eV:
S7 (an ordered state), P-1: 0.0, +3.7, 25.23, 2.04 (3.50 in the hybrid)
S1 (an ordered state), P-1: +0.2, 0.0, 26.82, 1.86 (3.44 in the hybrid)
S2 (an ordered state), P1: +1.3, +1.1, 26.80, 1.93 (3.46 in the hybrid)
S5 (an ordered state), P-1: +1.6, +2.2, 26.75, 1.63 (3.07 in the hybrid)
S4 (an ordered state), P1: +1.6, +1.6, 26.85, 1.88 (3.39 in the hybrid)
S13 (an ordered state), P-1: +2.2, +4.5, 25.56, 2.04 (3.59 in the hybrid)
S12 (an ordered state), P21: +2.6, +4.5, 26.63, 2.04 (3.50 in the hybrid)
S6 (an ordered state), Cc: +2.6, +3.4, 26.60, 2.02 (3.54 in the hybrid)
S3 (an ordered state), P-1: +3.3, +1.4, 27.45, 1.79 (3.41 in the hybrid)
S11 (an ordered state), P1: +3.8, +4.3, 26.72, 1.69 (3.25 in the hybrid)
S8 (an ordered state), P-1: +4.3, +3.9, 26.96, 1.84 (3.37 in the hybrid)
S20 (an ordered state), P21/m: +4.8, +6.4, 26.98, 1.89 (3.46 in the hybrid)
S39 (an ordered state), P-1: +6.6, +8.2, 26.16, 1.67 (3.07 in the hybrid)
S35 (an ordered state), P-1: +7.4, +7.7, 26.39, 1.73 (3.19 in the hybrid)
S46 (an ordered state), P-1: +8.9, +8.5, 26.51, 1.76 (3.22 in the hybrid)
S69 (an ordered state), P-1: +9.4, +10.3, 26.45, 1.74 (3.20 in the hybrid)
S58 (an ordered state), P1: +9.4, +9.4, 26.41, 1.79 (3.26 in the hybrid)
S157 (an ordered state), P-1: +11.8, +14.1, 26.40, 1.65 (3.11 in the hybrid)
S95 (an ordered state), P21/c: +12.6, +11.8, 26.78, 1.81 (3.25 in the hybrid)
S125 (an ordered state), P-1: +13.1, +13.0, 26.87, 1.70 (3.16 in the hybrid)
S252 (an ordered state), P1: +17.1, +17.7, 26.68, 1.66 (3.14 in the hybrid)
The hybrid's share of exact exchange is 1/ε∞. For S6, S11, S13, S20, S35, S39, S46, S58, S69, S95, S125, S157, S252, S5, S2, S4, S12 and S8 it was taken from another low structure's ε∞. Any other ordering takes its framework's.

The polymorphs in DFT, with the static energy of the lowest state calculated for each, in meV per atom above the lowest of all and then against the competing mixture:
S7: 0.0, +28.7
S1: +0.2, +28.8
S2: +1.3, +30.0
S5: +1.6, +30.3
S4: +1.6, +30.3
S13: +2.2, +30.9
S12: +2.6, +31.2
S6: +2.6, +31.3
S3: +3.3, +32.0
S11: +3.8, +32.4
S8: +4.3, +33.0
S20: +4.8, +33.5
S39: +6.6, +35.3
S35: +7.4, +36.0
S46: +8.9, +37.6
S69: +9.4, +38.0
S58: +9.4, +38.0
S157: +11.8, +40.5
S95: +12.6, +41.3
S125: +13.1, +41.8
S252: +17.1, +45.7
In static DFT PtPb3Cl10 lies 28.7 meV/atom above PbCl2 and PtPbCl6, which are DFT's lowest mixture of the solids that the potential put in a mixture at any temperature. With the potential's free energies shifted by DFT, the lowest polymorph with DFT and its free energy above the products in meV per atom are S1 at +28.8 at 100 K, S6 at +27.6 at 300 K, S6 at +25.8 at 450 K, S6 at +24.0 at 600 K and S6 at +20.4 at 900 K. On that basis, at 100, 300, 450, 600 and 900 K PtPb3Cl10 is unstable, and would split into PbCl2 and PtPbCl6.

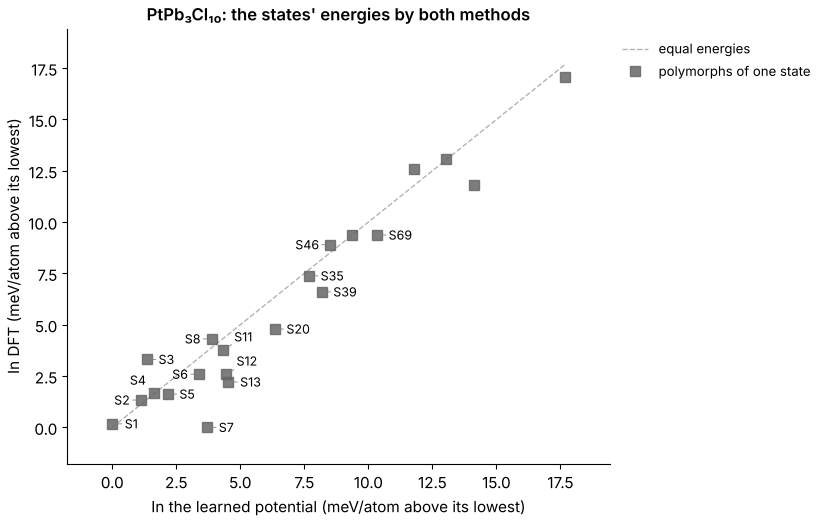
The static energies of the 21 states relaxed in r²SCAN+rVV10 against the learned potential's, by polymorph. DFT puts S7 lowest, and the potential's lowest of these, S1, 0.2 meV/atom above it. After a common shift the two differ by 1.2 meV/atom, as a root mean square.

## Each polymorph's properties

The polymorphs' properties are for static structures, with no thermal expansion and no shift of the gap by vibrations.

Polymorph S7, which is taken as one ordered structure:
volume: 25.23 Å³/atom
r²SCAN+rVV10 gap: 2.039 eV
r²SCAN+rVV10 direct gap: 2.064 eV
gap in the hybrid: 3.501 eV
mean inverse hole mass: 0.35 per electron mass
mean inverse electron mass: 0.30 per electron mass
framework's ε∞: 4.71

Polymorph S1, which is taken as one ordered structure:
volume: 26.82 Å³/atom
r²SCAN+rVV10 gap: 1.859 eV
r²SCAN+rVV10 direct gap: 1.891 eV
gap in the hybrid: 3.441 eV
mean inverse hole mass: 0.52 per electron mass
mean inverse electron mass: 0.42 per electron mass
framework's ε∞: 4.39

Polymorph S2, which is taken as one ordered structure:
volume: 26.80 Å³/atom
r²SCAN+rVV10 gap: 1.929 eV
r²SCAN+rVV10 direct gap: 2.023 eV
gap in the hybrid: 3.457 eV
mean inverse hole mass: 0.55 per electron mass
mean inverse electron mass: 0.56 per electron mass

Polymorph S5, which is taken as one ordered structure:
volume: 26.75 Å³/atom
r²SCAN+rVV10 gap: 1.632 eV
r²SCAN+rVV10 direct gap: 1.632 eV
gap in the hybrid: 3.066 eV
mean inverse hole mass: 0.34 per electron mass
mean inverse electron mass: 1.52 per electron mass

Polymorph S4, which is taken as one ordered structure:
volume: 26.85 Å³/atom
r²SCAN+rVV10 gap: 1.876 eV
r²SCAN+rVV10 direct gap: 1.927 eV
gap in the hybrid: 3.393 eV
mean inverse hole mass: 0.54 per electron mass
mean inverse electron mass: 0.40 per electron mass

Polymorph S13, which is taken as one ordered structure:
volume: 25.56 Å³/atom
r²SCAN+rVV10 gap: 2.038 eV
r²SCAN+rVV10 direct gap: 2.092 eV
gap in the hybrid: 3.586 eV
mean inverse hole mass: 0.48 per electron mass
mean inverse electron mass: 0.49 per electron mass

Polymorph S12, which is taken as one ordered structure:
volume: 26.63 Å³/atom
r²SCAN+rVV10 gap: 2.042 eV
r²SCAN+rVV10 direct gap: 2.042 eV
gap in the hybrid: 3.497 eV
mean inverse hole mass: 0.46 per electron mass
mean inverse electron mass: 0.98 per electron mass

Polymorph S6, which is taken as one ordered structure:
volume: 26.60 Å³/atom
r²SCAN+rVV10 gap: 2.020 eV
r²SCAN+rVV10 direct gap: 2.105 eV
gap in the hybrid: 3.540 eV
mean inverse hole mass: 0.43 per electron mass
mean inverse electron mass: 0.41 per electron mass

Polymorph S3, which is taken as one ordered structure:
volume: 27.45 Å³/atom
r²SCAN+rVV10 gap: 1.790 eV
r²SCAN+rVV10 direct gap: 1.852 eV
gap in the hybrid: 3.405 eV
mean inverse hole mass: 0.26 per electron mass
mean inverse electron mass: 0.35 per electron mass
framework's ε∞: 4.20

Polymorph S11, which is taken as one ordered structure:
volume: 26.72 Å³/atom
r²SCAN+rVV10 gap: 1.692 eV
r²SCAN+rVV10 direct gap: 1.692 eV
gap in the hybrid: 3.248 eV
mean inverse hole mass: 0.28 per electron mass
mean inverse electron mass: 1.25 per electron mass

Polymorph S8, which is taken as one ordered structure:
volume: 26.96 Å³/atom
r²SCAN+rVV10 gap: 1.842 eV
r²SCAN+rVV10 direct gap: 1.862 eV
gap in the hybrid: 3.373 eV
mean inverse hole mass: 0.29 per electron mass
mean inverse electron mass: 0.34 per electron mass

Polymorph S20, which is taken as one ordered structure:
volume: 26.98 Å³/atom
r²SCAN+rVV10 gap: 1.893 eV
r²SCAN+rVV10 direct gap: 1.991 eV
gap in the hybrid: 3.463 eV
mean inverse hole mass: 0.49 per electron mass
mean inverse electron mass: 0.63 per electron mass

Polymorph S39, which is taken as one ordered structure:
volume: 26.16 Å³/atom
r²SCAN+rVV10 gap: 1.673 eV
r²SCAN+rVV10 direct gap: 1.689 eV
gap in the hybrid: 3.072 eV
mean inverse hole mass: 0.10 per electron mass
mean inverse electron mass: 1.44 per electron mass

Polymorph S35, which is taken as one ordered structure:
volume: 26.39 Å³/atom
r²SCAN+rVV10 gap: 1.734 eV
r²SCAN+rVV10 direct gap: 1.769 eV
gap in the hybrid: 3.194 eV
mean inverse hole mass: 0.23 per electron mass
mean inverse electron mass: 1.59 per electron mass

Polymorph S46, which is taken as one ordered structure:
volume: 26.51 Å³/atom
r²SCAN+rVV10 gap: 1.757 eV
r²SCAN+rVV10 direct gap: 1.825 eV
gap in the hybrid: 3.219 eV
mean inverse hole mass: 0.34 per electron mass
mean inverse electron mass: 1.71 per electron mass

Polymorph S69, which is taken as one ordered structure:
volume: 26.45 Å³/atom
r²SCAN+rVV10 gap: 1.740 eV
r²SCAN+rVV10 direct gap: 1.804 eV
gap in the hybrid: 3.202 eV
mean inverse hole mass: 0.33 per electron mass
mean inverse electron mass: 1.82 per electron mass

Polymorph S58, which is taken as one ordered structure:
volume: 26.41 Å³/atom
r²SCAN+rVV10 gap: 1.789 eV
r²SCAN+rVV10 direct gap: 1.836 eV
gap in the hybrid: 3.258 eV
mean inverse hole mass: 0.31 per electron mass
mean inverse electron mass: 1.80 per electron mass

Polymorph S157, which is taken as one ordered structure:
volume: 26.40 Å³/atom
r²SCAN+rVV10 gap: 1.650 eV
r²SCAN+rVV10 direct gap: 1.844 eV
gap in the hybrid: 3.113 eV
mean inverse hole mass: 0.47 per electron mass
mean inverse electron mass: 1.70 per electron mass

Polymorph S95, which is taken as one ordered structure:
volume: 26.78 Å³/atom
r²SCAN+rVV10 gap: 1.812 eV
r²SCAN+rVV10 direct gap: 1.812 eV
gap in the hybrid: 3.245 eV
mean inverse hole mass: 0.00 per electron mass
mean inverse electron mass: 2.23 per electron mass

Polymorph S125, which is taken as one ordered structure:
volume: 26.87 Å³/atom
r²SCAN+rVV10 gap: 1.698 eV
r²SCAN+rVV10 direct gap: 1.784 eV
gap in the hybrid: 3.155 eV
mean inverse hole mass: 0.15 per electron mass
mean inverse electron mass: 1.57 per electron mass

Polymorph S252, which is taken as one ordered structure:
volume: 26.68 Å³/atom
r²SCAN+rVV10 gap: 1.656 eV
r²SCAN+rVV10 direct gap: 1.675 eV
gap in the hybrid: 3.144 eV
mean inverse hole mass: 0.21 per electron mass
mean inverse electron mass: 1.60 per electron mass

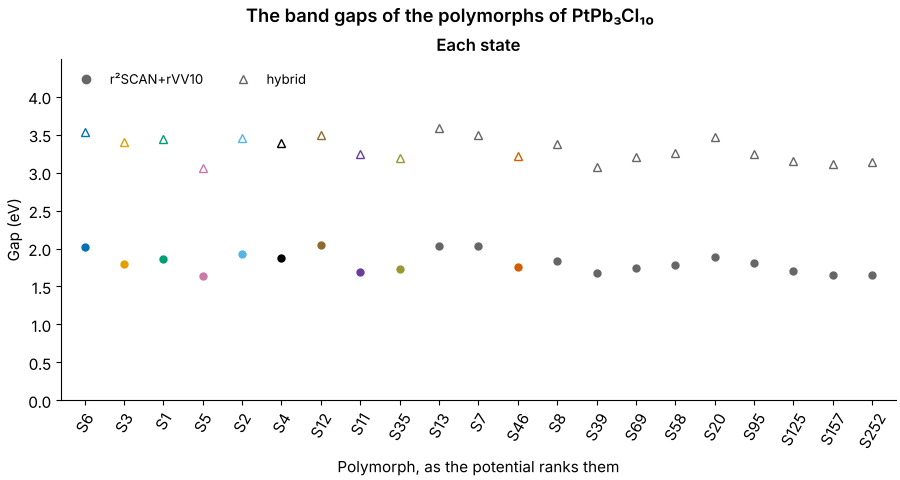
The gaps of each polymorph's states that have DFT, with the hybrid's as triangles; in r²SCAN+rVV10 S6 has 2.02 eV.

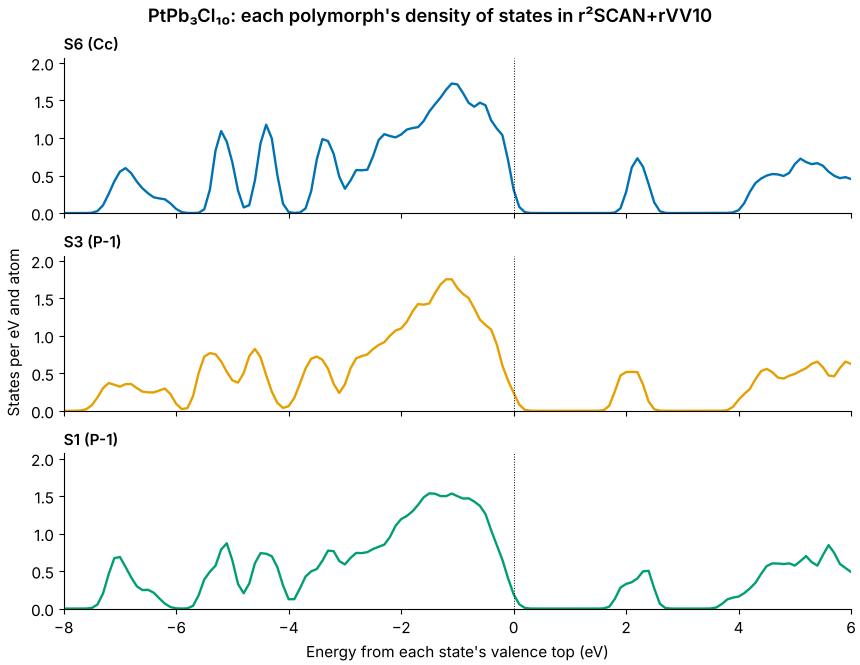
The density of states of S6, S3 and S1, the lowest 3 polymorphs in the potential at 300 K that have DFT. Each state's valence top is put at 0, and each is smeared by 0.1 eV.
